# The orderings of GdHoScSnBr11 on framework F3

The nominal charges in GdHoScSnBr11 are Gd +3, Ho +3, Sc +3, Sn +2 and Br -1. This lists ways in which its elements can be arranged on one framework, each relaxed, atoms and cell together. These energies come from a learned interatomic potential, not from DFT, and are for static structures at zero pressure.

Framework F3 was taken from state S337. In its cell of 60 atoms, Sc, Sn, Gd and Ho share sites, which gives 63063000 arrangements. With the shared sites taken as alike it has space group P1, and 4 symmetry operations map the cell on itself. 1626 distinct ones were relaxed. A lattice cluster expansion proposed most of them, by importance sampling, but every energy is the potential's own. In 116 the atoms left the framework as they relaxed.

The mean cell, in Å and degrees: a 8.792, b 11.871, c 18.584, α 82.6, β 88.6, γ 99.9
Its other atoms, in fractional coordinates:
Br 0.774 0.588 0.218
Br 0.156 0.596 0.324
Br 0.949 0.190 0.781
Br 0.024 0.066 0.603
Br 0.977 0.930 0.126
Br 0.932 0.134 0.962
Br 0.807 0.376 0.403
Br 0.855 0.744 0.699
Br 0.206 0.395 0.508
Br 0.813 0.653 0.030
Br 0.267 0.352 0.869
Br 0.024 0.338 0.219
Br 0.907 0.845 0.323
Br 0.701 0.437 0.780
Br 0.780 0.312 0.604
Br 0.226 0.687 0.126
Br 0.680 0.385 0.960
Br 0.060 0.125 0.402
Br 0.111 0.493 0.693
Br 0.959 0.650 0.501
Br 0.061 0.404 0.031
Br 0.022 0.601 0.867
Br 0.275 0.085 0.219
Br 0.663 0.096 0.322
Br 0.449 0.687 0.780
Br 0.530 0.565 0.603
Br 0.469 0.437 0.126
Br 0.434 0.636 0.961
Br 0.311 0.876 0.400
Br 0.353 0.248 0.692
Br 0.709 0.898 0.504
Br 0.315 0.152 0.032
Br 0.771 0.855 0.869
Br 0.519 0.839 0.218
Br 0.408 0.351 0.324
Br 0.192 0.944 0.781
Br 0.278 0.811 0.603
Br 0.718 0.183 0.127
Br 0.184 0.884 0.962
Br 0.558 0.627 0.402
Br 0.600 0.994 0.700
Br 0.461 0.147 0.504
Br 0.565 0.905 0.032
Br 0.518 0.107 0.868
The shared sites:
1 0.030 0.171 0.110
2 0.712 0.619 0.876
3 0.074 0.285 0.638
4 0.109 0.362 0.369
5 0.776 0.422 0.107
6 0.959 0.364 0.879
7 0.830 0.539 0.634
8 0.857 0.611 0.365
9 0.531 0.675 0.105
10 0.209 0.115 0.879
11 0.574 0.788 0.636
12 0.611 0.863 0.367
13 0.285 0.924 0.108
14 0.462 0.870 0.874
15 0.322 0.036 0.634
16 0.364 0.114 0.366

Each line gives the elements on the shared sites in that order, the space group before relaxing if it isn't P1, the number of arrangements that symmetry makes the same as this one, the relaxed volume in Å³/atom, and the energy in meV per atom above the lowest state of GdHoScSnBr11 that the search found. These are the 100 lowest of the 1626, in no order.

Sc Gd Gd Sc Ho Sn Sn Ho Sc Ho Gd Ho Gd Sn Sn Sc, ×4, 30.40, +2.6
Ho Sn Gd Ho Sc Gd Sn Ho Sc Sn Gd Sc Ho Gd Sn Sc, ×4, 30.39, +1.4
Ho Gd Gd Gd Ho Sn Sn Sc Sc Ho Gd Sc Sc Sn Sn Ho, ×4, 30.43, +2.8
Ho Gd Sn Ho Sc Sn Gd Ho Sc Gd Sn Sc Sc Sn Gd Ho, ×4, 30.38, +2.1
Ho Gd Gd Sc Sc Sn Sn Ho Sc Gd Gd Sn Ho Sn Ho Sc, ×4, 30.28, +2.8, left the framework
Ho Gd Gd Sc Ho Sn Sn Sc Sc Gd Gd Ho Ho Sn Sn Sc, ×4, 30.36, +1.5
Sc Gd Sn Ho Sc Gd Ho Ho Sn Gd Sn Sc Ho Sn Gd Sc, ×4, 30.28, +2.6
Sc Gd Gd Ho Ho Sn Sn Sc Sc Gd Gd Ho Sc Sn Sn Ho, ×4, 30.37, +1.5
Ho Gd Ho Sc Ho Sn Sn Ho Sc Gd Gd Sc Sc Sn Sn Gd, ×4, 30.40, +2.8
Ho Gd Sn Sc Sc Sn Sn Ho Sc Gd Gd Ho Ho Sn Gd Sc, ×4, 30.35, +2.8
Ho Gd Gd Ho Sc Sn Sn Sc Sc Gd Gd Sc Ho Sn Sn Ho, ×4, 30.41, +1.7
Sc Gd Gd Sc Ho Sn Sn Ho Sc Gd Gd Ho Ho Sn Sn Sc, ×4, 30.36, +1.3
Ho Gd Sn Ho Sc Sn Gd Ho Ho Gd Sn Sc Sc Sn Gd Sc, ×4, 30.35, +1.3
Ho Gd Gd Ho Sc Sn Sn Ho Ho Gd Gd Sc Sc Sn Sn Sc, ×4, 30.39, +1.5
Gd Gd Gd Sc Sc Sn Sn Ho Sc Gd Ho Ho Ho Sn Sn Sc, ×4, 30.40, +1.9
Ho Gd Gd Sc Ho Sn Sn Ho Sc Gd Gd Ho Sc Sn Sn Sc, ×4, 30.40, +1.3
Ho Gd Gd Ho Gd Sn Sn Sc Sc Gd Ho Sc Sc Sn Sn Ho, ×4, 30.41, +2.6
Gd Gd Gd Sc Ho Sn Sn Ho Sc Ho Gd Ho Sc Sn Sn Sc, ×4, 30.43, +2.8
Ho Gd Gd Sc Sc Sn Gd Ho Sc Gd Sn Ho Ho Sn Sn Sc, ×4, 30.35, +2.3
Ho Gd Gd Ho Sc Sn Sn Ho Sc Gd Gd Sc Sc Sn Sn Ho, ×4, 30.42, +2.3
Ho Sn Sn Sc Sc Gd Ho Sc Sc Sn Sn Ho Gd Gd Gd Ho, ×4, 30.42, +2.9
Ho Sn Gd Sc Ho Sn Sn Ho Sc Gd Gd Ho Sc Gd Sn Sc, ×4, 30.41, +2.7
Ho Sn Gd Sc Sc Gd Gd Sc Sc Sn Sn Ho Ho Gd Sn Ho, ×4, 30.39, +2.9
Sc Gd Sn Ho Ho Sn Gd Sc Gd Gd Sn Sc Sc Sn Ho Ho, ×4, 30.37, +1.9
Sc Gd Sn Ho Ho Sn Gd Sc Ho Gd Sn Ho Sc Sn Gd Sc, ×4, 30.34, +1.3
Ho Gd Gd Sc Sc Sn Sn Ho Sc Gd Gd Ho Ho Sn Sn Sc, ×4, 30.39, +0.4
Ho Ho Gd Ho Sc Sn Sn Sc Sc Gd Gd Gd Ho Sn Sn Sc, ×4, 30.39, +2.7
Ho Ho Gd Sc Sc Sn Sn Ho Sc Gd Gd Ho Gd Sn Sn Sc, ×4, 30.40, +1.8
Ho Gd Sn Ho Ho Sn Gd Sc Sc Gd Sn Sc Sc Sn Gd Ho, ×4, 30.37, +1.1
Sc Gd Gd Ho Gd Sn Sn Ho Ho Ho Gd Sc Sc Sn Sn Sc, ×4, 30.42, +2.7
Sc Gd Sn Ho Sc Sn Sn Ho Ho Gd Gd Sc Ho Sn Gd Sc, ×4, 30.37, +2.5
Gd Gd Gd Sc Sc Sn Sn Ho Sc Ho Gd Ho Ho Sn Sn Sc, ×4, 30.41, +2.0
Sc Ho Gd Sc Sc Sn Sn Gd Ho Gd Gd Ho Ho Sn Sn Sc, ×4, 30.41, +2.6
Sc Gd Gd Sc Ho Sn Gd Sc Ho Gd Sn Ho Sc Sn Sn Ho, ×4, 30.40, +2.7
Ho Sn Gd Sc Sc Sn Sn Ho Sc Gd Gd Ho Ho Gd Sn Sc, ×4, 30.37, +2.8
Gd Ho Gd Sc Sc Sn Sn Ho Sc Gd Gd Ho Ho Sn Sn Sc, ×4, 30.41, +1.9
Ho Sn Gd Ho Sc Gd Sn Ho Sc Sn Gd Ho Sc Gd Sn Sc, ×4, 30.38, +2.2
Ho Gd Gd Ho Sc Sn Sn Sc Ho Gd Gd Ho Sc Sn Sn Sc, ×2, 30.38, +2.4
Sc Gd Sn Ho Sc Sn Gd Sc Ho Gd Sn Ho Ho Sn Gd Sc, ×4, 30.35, +1.4
Ho Gd Gd Sc Sc Sn Sn Ho Sc Ho Gd Ho Gd Sn Sn Sc, ×4, 30.41, +1.9
Sc Gd Gd Ho Sc Sn Sn Sc Ho Gd Gd Ho Ho Sn Sn Sc, ×4, 30.37, +1.4
Ho Sn Sn Ho Gd Gd Gd Sc Sc Sn Sn Sc Sc Ho Gd Ho, ×4, 30.41, +2.5
Ho Sn Gd Ho Ho Gd Sn Ho Sc Sn Gd Sc Sc Gd Sn Sc, ×4, 30.41, +1.8
Sc Sn Sn Ho Ho Gd Gd Sc Ho Gd Sn Sc Sc Sn Gd Ho, ×4, 30.37, +2.5
Sc Gd Sn Ho Sc Sn Gd Ho Ho Gd Sn Ho Sc Sn Gd Sc, ×4, 30.37, +2.1
Gd Gd Ho Sc Sc Sn Sn Ho Sc Gd Gd Ho Ho Sn Sn Sc, ×4, 30.40, +2.0
Ho Gd Gd Sc Sc Sn Sn Ho Sc Sn Gd Ho Ho Gd Sn Sc, ×4, 30.38, +2.2
Ho Gd Gd Sc Ho Sn Sn Ho Sc Gd Gd Sc Ho Sn Sn Sc, ×4, 30.38, +2.3
Sc Sn Gd Ho Sc Ho Sn Gd Ho Sn Gd Sc Ho Gd Sn Sc, ×4, 30.36, +2.0
Ho Sn Gd Sc Sc Gd Sn Ho Sc Sn Gd Ho Sc Gd Sn Ho, ×4, 30.35, +1.5
Sc Gd Gd Ho Sc Sn Sn Sc Sc Gd Gd Ho Ho Sn Sn Ho, ×4, 30.39, +2.2
Ho Gd Sn Sc Sc Sn Gd Ho Sc Gd Sn Ho Ho Sn Gd Sc, ×4, 30.34, +0.4
Sc Gd Sn Sc Sc Sn Gd Sc Ho Gd Sn Ho Ho Sn Gd Ho, ×4, 30.40, +1.8
Ho Gd Gd Sc Ho Sn Sn Sc Sc Gd Gd Ho Sc Sn Sn Ho, ×4, 30.37, +0.5
Ho Gd Gd Sc Sc Sn Sn Ho Ho Gd Gd Sc Ho Sn Sn Sc, ×4, 30.39, +1.6
Sc Gd Gd Ho Sc Sn Sn Ho Ho Gd Gd Sc Sc Sn Sn Ho, ×4, 30.39, +1.6
Sc Gd Gd Sc Ho Sn Sn Ho Sc Gd Gd Ho Sc Sn Sn Ho, ×4, 30.40, +2.3
Ho Sn Sn Ho Sc Gd Gd Sc Sc Sn Sn Sc Ho Gd Gd Ho, ×4, 30.43, +2.0
Ho Sn Sn Sc Sc Gd Ho Ho Sc Sn Sn Gd Sc Gd Gd Ho, ×4, 30.38, +2.9
Ho Sn Ho Sc Gd Gd Sn Ho Sc Sn Gd Ho Sc Gd Sn Sc, ×4, 30.41, +2.8
Ho Gd Gd Sc Sc Sn Sn Ho Sc Gd Gd Sc Ho Sn Sn Ho, ×4, 30.39, +1.4
Ho Gd Gd Sc Sc Sn Sn Gd Sc Gd Ho Ho Ho Sn Sn Sc, ×4, 30.41, +2.0
Sc Gd Gd Ho Ho Sn Sn Sc Ho Ho Gd Gd Sc Sn Sn Sc, ×4, 30.40, +2.9
Sc Sn Gd Ho Ho Gd Sn Sc Sc Sn Gd Ho Sc Gd Sn Ho, ×4, 30.35, +1.5
Sc Sn Gd Ho Sc Ho Sn Sc Ho Sn Gd Sc Ho Gd Sn Gd, ×4, 30.41, +2.8
Sc Sn Gd Ho Sc Gd Sn Ho Sc Sn Gd Sc Ho Gd Sn Ho, ×4, 30.37, +2.2
Ho Gd Gd Sc Sc Sn Sn Ho Sc Gd Ho Gd Ho Sn Sn Sc, ×4, 30.39, +1.9
Sc Sn Sn Sc Sc Ho Gd Ho Gd Sn Sn Sc Ho Gd Gd Ho, ×4, 30.39, +2.7
Ho Gd Gd Ho Sc Sn Sn Ho Sc Gd Gd Sc Ho Sn Sn Sc, ×4, 30.40, +1.3
Ho Gd Sn Sc Ho Sn Gd Sc Sc Gd Sn Ho Sc Sn Gd Ho, ×4, 30.36, +0.4
Ho Gd Gd Ho Ho Sn Sn Sc Sc Gd Ho Sc Sc Sn Sn Gd, ×4, 30.41, +2.5
Ho Gd Gd Ho Sc Sn Sn Sc Sc Gd Gd Ho Ho Sn Sn Sc, ×4, 30.37, +1.3
Ho Ho Gd Sc Sc Sn Sn Ho Sc Gd Gd Gd Ho Sn Sn Sc, ×4, 30.39, +1.9
Ho Gd Ho Sc Sc Sn Sn Gd Sc Gd Gd Ho Ho Sn Sn Sc, ×4, 30.40, +1.9
Sc Gd Sn Sc Sc Sn Gd Ho Sc Gd Sn Ho Ho Sn Gd Ho, ×4, 30.37, +2.2
Gd Gd Sn Sc Sc Sn Gd Ho Sc Gd Sn Ho Ho Sn Ho Sc, ×4, 30.36, +2.0
Ho Gd Sn Sc Sc Sn Gd Ho Sc Gd Gd Ho Ho Sn Sn Sc, ×4, 30.35, +2.6
Sc Gd Gd Ho Ho Sn Sn Ho Ho Gd Sn Sc Sc Sn Gd Sc, ×4, 30.38, +2.4
Ho Gd Sn Sc Sc Sn Gd Sc Sc Gd Sn Ho Ho Sn Gd Ho, ×4, 30.36, +0.9
Ho Gd Gd Sc Sc Sn Sn Ho Sc Ho Gd Gd Ho Sn Sn Sc, ×4, 30.40, +1.8
Sc Sn Gd Ho Sc Gd Sn Sc Ho Sn Gd Ho Ho Gd Sn Sc, ×4, 30.36, +1.3
Sc Gd Ho Ho Gd Sn Sn Sc Ho Gd Gd Sc Sc Sn Sn Ho, ×4, 30.40, +1.8
Ho Gd Gd Sc Sc Sn Sn Ho Ho Gd Gd Ho Sc Sn Sn Sc, ×4, 30.39, +1.4
Ho Gd Ho Sc Sc Sn Sn Ho Sc Gd Gd Gd Ho Sn Sn Sc, ×4, 30.40, +1.8
Ho Gd Gd Sc Sc Sn Sn Sc Sc Gd Gd Ho Ho Sn Sn Ho, ×4, 30.39, +1.1
Sc Gd Gd Sc Sc Sn Sn Ho Ho Gd Gd Ho Ho Sn Sn Sc, ×4, 30.40, +1.1
Sc Gd Gd Ho Ho Sn Sn Ho Sc Gd Gd Sc Ho Sn Sn Sc, ×4, 30.37, +1.4
Ho Gd Gd Sc Sc Gd Sn Ho Sc Sn Gd Ho Ho Sn Sn Sc, ×4, 30.37, +2.3
Sc Sn Sn Ho Ho Gd Gd Ho Sc Sn Sn Sc Sc Gd Gd Ho, ×4, 30.39, +2.2
Ho Ho Gd Sc Sc Sn Sn Gd Sc Gd Gd Ho Ho Sn Sn Sc, ×4, 30.40, +2.0
Ho Gd Gd Ho Sc Sn Sn Ho Sc Gd Gd Ho Sc Sn Sn Sc, ×4, 30.41, +2.3
Ho Gd Gd Sc Sc Sn Sn Ho Sc Gd Sn Ho Ho Sn Gd Sc, ×4, 30.37, +2.2
Sc Gd Sn Ho Sc Sn Gd Ho Gd Gd Sn Sc Ho Sn Ho Sc, ×4, 30.37, +2.0
Sc Gd Gd Sc Sc Sn Sn Ho Sc Gd Gd Ho Ho Sn Sn Ho, ×4, 30.40, +2.2
Sc Sn Sn Ho Ho Sn Gd Sc Ho Gd Sn Sc Sc Gd Gd Ho, ×4, 30.37, +2.2
Ho Gd Gd Sc Sc Sn Sn Gd Sc Ho Gd Ho Ho Sn Sn Sc, ×4, 30.41, +1.9
Ho Gd Gd Sc Sc Sn Sn Sc Ho Gd Gd Ho Ho Sn Sn Sc, ×4, 30.42, +2.2
Sc Gd Sn Sc Ho Sn Gd Ho Sc Gd Sn Sc Ho Sn Gd Ho, ×2, 30.36, +2.3
Sc Gd Sn Sc Sc Sn Ho Gd Ho Gd Sn Sc Ho Sn Gd Ho, ×4, 30.39, +2.8
Ho Gd Gd Sc Ho Sn Sn Ho Sc Gd Gd Sc Sc Sn Sn Ho, ×4, 30.38, +1.5

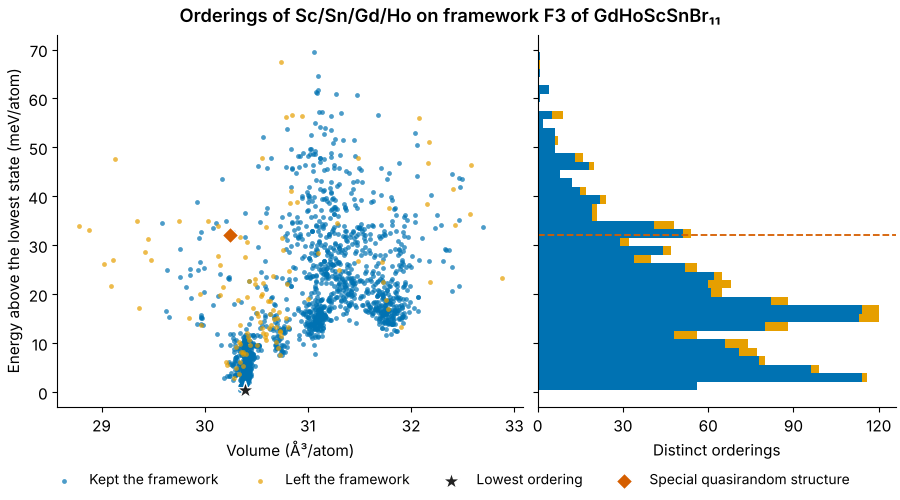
A sample of 1,626 orderings of Sc/Sn/Gd/Ho in the 60-atom cell of framework F3, weighted towards low energies, lies from +0.4 to +69.6 meV/atom once relaxed. The special quasirandom structure lies at +32.0. In 116 the atoms left the framework.
